# The electronic properties of each polymorph of Zn3Ag2As2O9

The nominal charges in Zn3Ag2As2O9 are Zn +2, Ag +1, As +5 and O -2. A search with a learned interatomic potential found its low states, of which a few were chosen to stand for the rest. The states were relaxed in DFT (VASP 6.6.1, r²SCAN+rVV10, PAW, a cutoff of 600 eV, no spin-orbit coupling and no U), keeping their symmetry. They were picked by the potential's energies, as the lowest states of the close polymorphs and of some unlike ones, with samples of the orderings, so some low states are left out. The relaxations used a coarser k-mesh than the final energies and bands. A structure is given by its space group, its conventional cell in Å and degrees, and one atom of each site, with its Wyckoff position and fractional coordinates. Wave vectors and meshes refer to the primitive cell that was calculated, which isn't always the one printed. An atom's neighbours are those within 1.2 times the distance of its nearest, with each distance scaled by the two atoms' covalent radii, and any within the sum of those radii.

The states, with their space group (at a looser tolerance than in the listed structures), their energy in meV per atom above the lowest in DFT and in the learned potential, their volume in Å³/atom, and their r²SCAN+rVV10 gap in eV:
S1 (an ordered state), P1: 0.0, 0.0, 12.56, 1.26 (3.59 in the hybrid)
F2-1 (one ordering of polymorph F2), P21: +3.5, +5.0, 12.61, 1.07 (3.34 in the hybrid)
F2-2 (an ordered state), P1: +5.2, +9.3, 12.53, 1.05 (3.29 in the hybrid)
S17 (an ordered state), P1: +5.6, +9.0, 12.52, 1.09 (3.40 in the hybrid)
S13 (an ordered state), P1: +10.2, +8.1, 12.92, 1.01 (3.24 in the hybrid)
S23 (an ordered state), P21: +10.9, +9.7, 12.81, 1.02 (3.27 in the hybrid)
S16 (an ordered state), P1: +12.2, +8.9, 13.19, 1.18 (3.43 in the hybrid)
F3-1 (one ordering of polymorph F3), P1: +12.7, +7.9, 12.89, 1.10 (3.36 in the hybrid)
S54 (an ordered state), P1: +26.6, +13.5, 13.92, 1.09 (3.42 in the hybrid)
S81 (an ordered state), Pc: +28.0, +14.8, 14.01, 1.25 (3.50 in the hybrid)
S90 (an ordered state), P1: +29.1, +15.3, 13.99, 1.19 (3.46 in the hybrid)
S82 (an ordered state), P1: +30.0, +14.8, 14.11, 1.18 (3.49 in the hybrid)
F1-SQS (a special quasirandom structure of polymorph S1), P1: +45.1, +43.1, 13.40, 0.47 (2.57 in the hybrid)
The hybrid's share of exact exchange is 1/ε∞. For S13, S54, F1-SQS, F2-1, F2-2, S17, S82, S81, S90, F3-1, S16 and S23 it was taken from another low structure's ε∞. Any other ordering takes its framework's.

The polymorphs in DFT, with the static energy of the lowest state calculated for each, in meV per atom above the lowest of all and then against the competing mixture:
S1: 0.0, +32.5
F2: +3.5, +36.1
F2-2: +5.2, +37.8
S17: +5.6, +38.1
S13: +10.2, +42.8
S23: +10.9, +43.5
S16: +12.2, +44.8
F3: +12.7, +45.2
S54: +26.6, +59.1
S81: +28.0, +60.5
S90: +29.1, +61.6
S82: +30.0, +62.5
In static DFT Zn3Ag2As2O9 lies 32.5 meV/atom above Zn7As2O12, Ag3AsO4 and Zn4As2O9, which are DFT's lowest mixture of the solids that the potential put in a mixture at any temperature. With the potential's free energies shifted by DFT, the lowest polymorph with DFT and its free energy above the products in meV per atom are S1 at +32.1 at 100 K, S1 at +31.7 at 300 K, S1 at +31.2 at 450 K, S1 at +30.8 at 600 K and S1 at +29.9 at 900 K. On that basis, at 100, 300, 450, 600 and 900 K Zn3Ag2As2O9 is unstable, and would split into Ag3AsO4, Zn4As2O9 and Zn7As2O12.

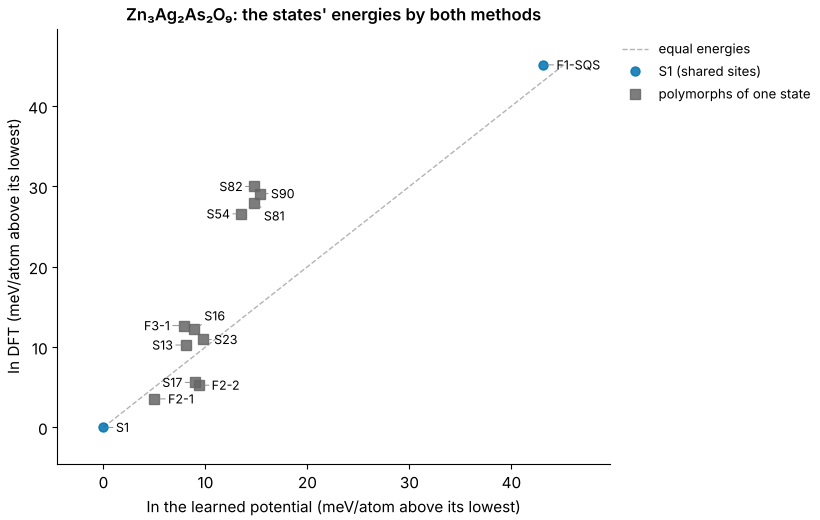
The static energies of the 13 states relaxed in r²SCAN+rVV10 against the learned potential's, by polymorph. Both put S1 lowest. After a common shift the two differ by 6.6 meV/atom, as a root mean square.

## Each polymorph's properties

The polymorphs' properties are for static structures, with no thermal expansion and no shift of the gap by vibrations.

Polymorph S1, from its one ordering with a weight in DFT, S1:
volume: 12.56 Å³/atom
r²SCAN+rVV10 gap: 1.262 eV
r²SCAN+rVV10 direct gap: 1.362 eV
gap in the hybrid: 3.587 eV
mean inverse hole mass: 0.14 per electron mass
mean inverse electron mass: 3.48 per electron mass
framework's ε∞: 3.94

Polymorph F2, from its one ordering with a weight in DFT, F2-1:
volume: 12.61 Å³/atom
r²SCAN+rVV10 gap: 1.075 eV
r²SCAN+rVV10 direct gap: 1.133 eV
gap in the hybrid: 3.344 eV
mean inverse hole mass: 0.22 per electron mass
mean inverse electron mass: 3.35 per electron mass

Polymorph F2-2, which is taken as one ordered structure:
volume: 12.53 Å³/atom
r²SCAN+rVV10 gap: 1.048 eV
r²SCAN+rVV10 direct gap: 1.048 eV
gap in the hybrid: 3.294 eV
mean inverse hole mass: 0.13 per electron mass
mean inverse electron mass: 3.36 per electron mass

Polymorph S17, which is taken as one ordered structure:
volume: 12.52 Å³/atom
r²SCAN+rVV10 gap: 1.087 eV
r²SCAN+rVV10 direct gap: 1.087 eV
gap in the hybrid: 3.401 eV
mean inverse hole mass: 0.17 per electron mass
mean inverse electron mass: 3.38 per electron mass

Polymorph S13, which is taken as one ordered structure:
volume: 12.92 Å³/atom
r²SCAN+rVV10 gap: 1.009 eV
r²SCAN+rVV10 direct gap: 1.332 eV
gap in the hybrid: 3.237 eV
mean inverse hole mass: 0.26 per electron mass
mean inverse electron mass: 3.17 per electron mass

Polymorph S23, which is taken as one ordered structure:
volume: 12.81 Å³/atom
r²SCAN+rVV10 gap: 1.020 eV
r²SCAN+rVV10 direct gap: 1.231 eV
gap in the hybrid: 3.275 eV
mean inverse hole mass: 0.31 per electron mass
mean inverse electron mass: 3.16 per electron mass

Polymorph S16, which is taken as one ordered structure:
volume: 13.19 Å³/atom
r²SCAN+rVV10 gap: 1.178 eV
r²SCAN+rVV10 direct gap: 1.179 eV
gap in the hybrid: 3.433 eV
mean inverse hole mass: 0.35 per electron mass
mean inverse electron mass: 3.18 per electron mass

Polymorph F3, from its one ordering with a weight in DFT, F3-1:
volume: 12.89 Å³/atom
r²SCAN+rVV10 gap: 1.099 eV
r²SCAN+rVV10 direct gap: 1.257 eV
gap in the hybrid: 3.364 eV
mean inverse hole mass: 0.22 per electron mass
mean inverse electron mass: 3.22 per electron mass

Polymorph S54, which is taken as one ordered structure:
volume: 13.92 Å³/atom
r²SCAN+rVV10 gap: 1.093 eV
r²SCAN+rVV10 direct gap: 1.111 eV
gap in the hybrid: 3.423 eV
mean inverse hole mass: 0.13 per electron mass
mean inverse electron mass: 3.07 per electron mass

Polymorph S81, which is taken as one ordered structure:
volume: 14.01 Å³/atom
r²SCAN+rVV10 gap: 1.248 eV
r²SCAN+rVV10 direct gap: 1.350 eV
gap in the hybrid: 3.504 eV
mean inverse hole mass: 0.30 per electron mass
mean inverse electron mass: 2.76 per electron mass

Polymorph S90, which is taken as one ordered structure:
volume: 13.99 Å³/atom
r²SCAN+rVV10 gap: 1.192 eV
r²SCAN+rVV10 direct gap: 1.298 eV
gap in the hybrid: 3.462 eV
mean inverse hole mass: 0.27 per electron mass
mean inverse electron mass: 2.84 per electron mass

Polymorph S82, which is taken as one ordered structure:
volume: 14.11 Å³/atom
r²SCAN+rVV10 gap: 1.178 eV
r²SCAN+rVV10 direct gap: 1.180 eV
gap in the hybrid: 3.492 eV
mean inverse hole mass: 0.10 per electron mass
mean inverse electron mass: 2.93 per electron mass

The mean density of states of polymorph S1 at 300 K, per eV and atom, every 0.2 eV from -8 eV, with each ordering's valence top or Fermi level at 0:
0.00 0.00 0.00 0.00 0.12 0.47 0.49 0.73 0.94 0.68 0.63 0.76 0.67 1.03 1.33 1.30 1.46 1.07 0.88 0.68 0.64 0.83 0.98 0.96 0.76 0.71 0.81 0.78 0.88 0.92 0.87 1.06 1.09 1.14 1.12 1.11 1.15 0.89 0.43 0.42 0.43 0.02 0.00 0.00 0.00 0.00 0.01 0.00 0.00 0.01 0.02 0.05 0.02 0.02 0.06 0.07 0.04 0.05 0.09 0.11 0.11 0.15 0.18 0.11 0.12 0.28 0.28 0.17 0.26 0.29 0.24 0.22 0.28 0.34 0.28 0.27 0.30 0.35 0.36 0.35 0.34 0.38 0.40 0.46 0.40 0.35 0.46 0.50 0.49 0.43 0.39 0.40 0.36 0.34 0.30 0.32

The mean density of states of polymorph S1 at 900 K, per eV and atom, every 0.2 eV from -8 eV, with each ordering's valence top or Fermi level at 0:
0.00 0.00 0.00 0.00 0.12 0.47 0.49 0.73 0.94 0.68 0.63 0.76 0.67 1.03 1.33 1.30 1.46 1.07 0.88 0.68 0.64 0.83 0.98 0.96 0.76 0.71 0.81 0.78 0.88 0.92 0.87 1.06 1.09 1.14 1.12 1.11 1.15 0.89 0.43 0.42 0.43 0.02 0.00 0.00 0.00 0.00 0.01 0.00 0.00 0.01 0.02 0.05 0.02 0.02 0.06 0.07 0.04 0.05 0.09 0.11 0.11 0.15 0.18 0.11 0.12 0.28 0.28 0.17 0.26 0.29 0.24 0.22 0.28 0.34 0.28 0.27 0.30 0.35 0.36 0.35 0.34 0.38 0.40 0.46 0.40 0.35 0.46 0.50 0.49 0.43 0.39 0.40 0.36 0.34 0.30 0.32

The mean density of states of polymorph F2 at 300 K, per eV and atom, every 0.2 eV from -8 eV, with each ordering's valence top or Fermi level at 0:
0.00 0.00 0.00 0.03 0.39 0.64 0.89 0.82 0.65 0.78 0.84 0.99 1.21 1.37 1.41 1.26 0.87 0.87 0.72 0.54 0.59 0.70 0.81 0.85 0.81 0.83 0.92 0.99 1.00 1.12 1.11 1.03 0.97 0.98 0.88 0.97 0.81 0.47 0.59 0.41 0.14 0.01 0.00 0.00 0.00 0.00 0.00 0.01 0.02 0.02 0.03 0.03 0.04 0.03 0.05 0.07 0.09 0.06 0.11 0.10 0.14 0.17 0.14 0.18 0.19 0.24 0.27 0.24 0.22 0.19 0.22 0.29 0.33 0.32 0.30 0.40 0.42 0.38 0.34 0.39 0.41 0.40 0.42 0.44 0.42 0.41 0.43 0.45 0.43 0.36 0.31 0.29

The mean density of states of polymorph F2 at 900 K, per eV and atom, every 0.2 eV from -8 eV, with each ordering's valence top or Fermi level at 0:
0.00 0.00 0.00 0.03 0.39 0.64 0.89 0.82 0.65 0.78 0.84 0.99 1.21 1.37 1.41 1.26 0.87 0.87 0.72 0.54 0.59 0.70 0.81 0.85 0.81 0.83 0.92 0.99 1.00 1.12 1.11 1.03 0.97 0.98 0.88 0.97 0.81 0.47 0.59 0.41 0.14 0.01 0.00 0.00 0.00 0.00 0.00 0.01 0.02 0.02 0.03 0.03 0.04 0.03 0.05 0.07 0.09 0.06 0.11 0.10 0.14 0.17 0.14 0.18 0.19 0.24 0.27 0.24 0.22 0.19 0.22 0.29 0.33 0.32 0.30 0.40 0.42 0.38 0.34 0.39 0.41 0.40 0.42 0.44 0.42 0.41 0.43 0.45 0.43 0.36 0.31 0.29

The mean density of states of polymorph F3 at 300 K, per eV and atom, every 0.2 eV from -8 eV, with each ordering's valence top or Fermi level at 0:
0.00 0.00 0.01 0.18 0.48 0.61 0.83 0.94 0.64 0.63 0.71 0.97 1.25 1.15 1.49 1.35 1.10 0.90 0.74 0.64 0.54 0.67 0.80 0.85 0.90 0.90 0.81 0.79 0.98 1.05 1.00 1.02 1.16 0.91 1.13 0.87 0.42 0.49 0.65 0.40 0.29 0.01 0.00 0.00 0.00 0.00 0.00 0.00 0.01 0.04 0.03 0.04 0.01 0.04 0.05 0.08 0.11 0.08 0.08 0.13 0.10 0.13 0.18 0.25 0.16 0.23 0.31 0.35 0.22 0.18 0.27 0.34 0.37 0.36 0.39 0.35 0.38 0.37 0.30 0.33 0.39 0.43 0.44 0.49 0.29 0.33 0.32 0.40 0.36 0.40 0.36 0.31 0.31 0.30 0.38 0.33

The mean density of states of polymorph F3 at 900 K, per eV and atom, every 0.2 eV from -8 eV, with each ordering's valence top or Fermi level at 0:
0.00 0.00 0.01 0.18 0.48 0.61 0.83 0.94 0.64 0.63 0.71 0.97 1.25 1.15 1.49 1.35 1.10 0.90 0.74 0.64 0.54 0.67 0.80 0.85 0.90 0.90 0.81 0.79 0.98 1.05 1.00 1.02 1.16 0.91 1.13 0.87 0.42 0.49 0.65 0.40 0.29 0.01 0.00 0.00 0.00 0.00 0.00 0.00 0.01 0.04 0.03 0.04 0.01 0.04 0.05 0.08 0.11 0.08 0.08 0.13 0.10 0.13 0.18 0.25 0.16 0.23 0.31 0.35 0.22 0.18 0.27 0.34 0.37 0.36 0.39 0.35 0.38 0.37 0.30 0.33 0.39 0.43 0.44 0.49 0.29 0.33 0.32 0.40 0.36 0.40 0.36 0.31 0.31 0.30 0.38 0.33

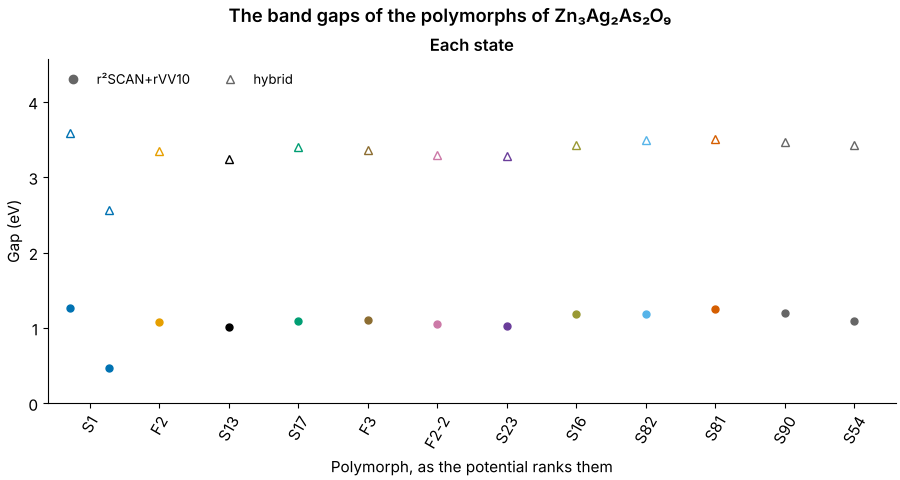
The gaps of each polymorph's states that have DFT, with the hybrid's as triangles; in r²SCAN+rVV10 S1 has 1.26 eV, and the quasirandom cell of F1, plotted with it, 0.47 eV.

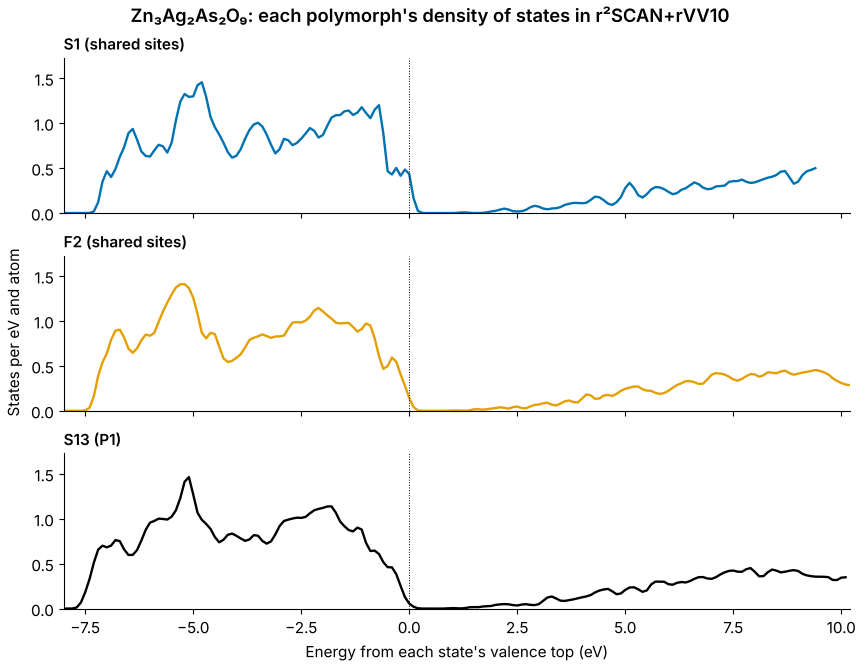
The density of states of S1, F2 and S13, the lowest 3 polymorphs in the potential at 300 K that have DFT. Each state's valence top is put at 0, and each is smeared by 0.1 eV.
